# Raman spectrum: Ba2AuF7, polymorph S1

The nominal charges in Ba2AuF7 are Ba +2, Au +3 and F -1.

## The Raman tensors

A vibration scatters light if it changes the polarisability. The modes are from r²SCAN+rVV10. Third-order perturbation theory in r²SCAN, in our DFT code, gives how a shift of each atom changes the cell's polarisability. It bounds its own error by the change between its k-meshes and by a sum rule.

It returned these slopes of the polarisability in Å², for a shift of each atom along each axis, and 0.068 Å² as the bound on any one's error. They were then made to sum to zero over the atoms, and averaged over the symmetry.

| Atom | Shift | xx | yy | zz | yz | xz | xy |
| --- | --- | --- | --- | --- | --- | --- | --- |
| F1 | x | -1.6392 | 0.0975 | 0.5355 | 0.0000 | -0.0534 | 0.0000 |
| F1 | y | 0.0000 | 0.0000 | 0.0000 | 0.8359 | 0.0000 | 0.3395 |
| F1 | z | 0.3888 | 0.9247 | -0.4140 | 0.0000 | 0.8754 | 0.0000 |
| F2 | x | 0.0000 | 0.0000 | 0.0000 | 1.2825 | 0.0000 | -0.6006 |
| F2 | y | -0.5100 | -0.0533 | 0.5199 | 0.0000 | 0.9423 | 0.0000 |
| F2 | z | 0.0000 | 0.0000 | 0.0000 | 0.5050 | 0.0000 | 1.2549 |
| F3 | x | 0.0477 | -1.2267 | -0.1534 | 0.0000 | 0.2052 | 0.0000 |
| F3 | y | 0.0000 | 0.0000 | 0.0000 | 0.1787 | 0.0000 | -1.0216 |
| F3 | z | 0.7328 | 0.4569 | -0.9657 | 0.0000 | -0.0426 | 0.0000 |
| F4 | x | -0.0477 | 1.2267 | 0.1534 | 0.0000 | -0.2052 | 0.0000 |
| F4 | y | 0.0000 | 0.0000 | 0.0000 | -0.1787 | 0.0000 | 1.0216 |
| F4 | z | -0.7328 | -0.4569 | 0.9657 | 0.0000 | 0.0426 | 0.0000 |
| F5 | x | 1.6392 | -0.0975 | -0.5355 | 0.0000 | 0.0534 | 0.0000 |
| F5 | y | 0.0000 | 0.0000 | 0.0000 | -0.8359 | 0.0000 | -0.3395 |
| F5 | z | -0.3888 | -0.9247 | 0.4140 | 0.0000 | -0.8754 | 0.0000 |
| F6 | x | 4.6410 | 2.7234 | 1.8441 | -0.1115 | 2.0256 | 1.7027 |
| F6 | y | 2.9206 | 5.4607 | 2.1415 | 1.3135 | 0.7344 | 1.7144 |
| F6 | z | 2.0413 | 2.1733 | 3.3925 | 1.4492 | 1.9468 | 0.1326 |
| F7 | x | -4.6410 | -2.7234 | -1.8441 | 0.1115 | -2.0256 | -1.7027 |
| F7 | y | -2.9206 | -5.4607 | -2.1415 | -1.3135 | -0.7344 | -1.7144 |
| F7 | z | -2.0413 | -2.1733 | -3.3925 | -1.4492 | -1.9468 | -0.1326 |
| F8 | x | 5.0324 | 3.0422 | 1.9771 | -0.3234 | 2.3296 | -2.2588 |
| F8 | y | -3.2310 | -6.0572 | -2.3982 | 1.5575 | -1.1463 | 1.8167 |
| F8 | z | 2.4104 | 2.6124 | 3.5351 | -1.9622 | 2.1209 | -0.5579 |
| F9 | x | -5.0324 | -3.0422 | -1.9771 | 0.3234 | -2.3296 | 2.2588 |
| F9 | y | 3.2310 | 6.0572 | 2.3982 | -1.5575 | 1.1463 | -1.8167 |
| F9 | z | -2.4104 | -2.6124 | -3.5351 | 1.9622 | -2.1209 | 0.5579 |
| F10 | x | -4.6410 | -2.7234 | -1.8441 | -0.1115 | -2.0256 | 1.7027 |
| F10 | y | 2.9206 | 5.4607 | 2.1415 | -1.3135 | 0.7344 | -1.7144 |
| F10 | z | -2.0413 | -2.1733 | -3.3925 | 1.4492 | -1.9468 | 0.1326 |
| F11 | x | 4.6410 | 2.7234 | 1.8441 | 0.1115 | 2.0256 | -1.7027 |
| F11 | y | -2.9206 | -5.4607 | -2.1415 | 1.3135 | -0.7344 | 1.7144 |
| F11 | z | 2.0413 | 2.1733 | 3.3925 | -1.4492 | 1.9468 | -0.1326 |
| F12 | x | 0.0000 | 0.0000 | 0.0000 | -1.2825 | 0.0000 | 0.6006 |
| F12 | y | 0.5100 | 0.0533 | -0.5199 | 0.0000 | -0.9423 | 0.0000 |
| F12 | z | 0.0000 | 0.0000 | 0.0000 | -0.5050 | 0.0000 | -1.2549 |
| F13 | x | 5.0324 | 3.0422 | 1.9771 | 0.3234 | 2.3296 | 2.2588 |
| F13 | y | 3.2310 | 6.0572 | 2.3982 | 1.5575 | 1.1463 | 1.8167 |
| F13 | z | 2.4104 | 2.6124 | 3.5351 | 1.9622 | 2.1209 | 0.5579 |
| F14 | x | -5.0324 | -3.0422 | -1.9771 | -0.3234 | -2.3296 | -2.2588 |
| F14 | y | -3.2310 | -6.0572 | -2.3982 | -1.5575 | -1.1463 | -1.8167 |
| F14 | z | -2.4104 | -2.6124 | -3.5351 | -1.9622 | -2.1209 | -0.5579 |
| Ba1 | x | -3.2749 | -2.1632 | -2.1173 | 0.0000 | -1.3125 | 0.0000 |
| Ba1 | y | 0.0000 | 0.0000 | 0.0000 | 0.3604 | 0.0000 | 0.1320 |
| Ba1 | z | -1.5786 | -0.7770 | -0.4952 | 0.0000 | -0.9318 | 0.0000 |
| Ba2 | x | -3.6598 | -2.3222 | -1.6616 | 0.0000 | -0.4635 | 0.0000 |
| Ba2 | y | 0.0000 | 0.0000 | 0.0000 | 0.5571 | 0.0000 | -0.2019 |
| Ba2 | z | 0.2120 | 1.1434 | -0.2800 | 0.0000 | 0.7039 | 0.0000 |
| Ba3 | x | 3.2749 | 2.1632 | 2.1173 | 0.0000 | 1.3125 | 0.0000 |
| Ba3 | y | 0.0000 | 0.0000 | 0.0000 | -0.3604 | 0.0000 | -0.1320 |
| Ba3 | z | 1.5786 | 0.7770 | 0.4952 | 0.0000 | 0.9318 | 0.0000 |
| Ba4 | x | 3.6598 | 2.3222 | 1.6616 | 0.0000 | 0.4635 | 0.0000 |
| Ba4 | y | 0.0000 | 0.0000 | 0.0000 | -0.5571 | 0.0000 | 0.2019 |
| Ba4 | z | -0.2120 | -1.1434 | 0.2800 | 0.0000 | -0.7039 | 0.0000 |
| Au1 | x | 0.2540 | 0.2105 | 0.0310 | 0.0000 | 0.0030 | 0.0000 |
| Au1 | y | 0.0000 | 0.0000 | 0.0000 | 0.0636 | 0.0000 | 0.0023 |
| Au1 | z | 0.1766 | 0.1891 | 0.1575 | 0.0000 | 0.1937 | 0.0000 |
| Au2 | x | -0.2540 | -0.2105 | -0.0310 | 0.0000 | -0.0030 | 0.0000 |
| Au2 | y | 0.0000 | 0.0000 | 0.0000 | -0.0636 | 0.0000 | -0.0023 |
| Au2 | z | -0.1766 | -0.1891 | -0.1575 | 0.0000 | -0.1937 | 0.0000 |

Summing over the atoms with a mode's eigenvector, over the roots of the masses, gives its Raman tensor, in Å²/√amu. A degenerate mode has one for each partner.

| cm⁻¹ | Symmetry | xx | yy | zz | yz | xz | xy |
| --- | --- | --- | --- | --- | --- | --- | --- |
| 52.7 | Bg | 0.000 | 0.000 | 0.000 | 0.000 | 0.000 | -0.067 |
| 58.6 | Ag | 0.059 | 0.035 | 0.032 | 0.000 | 0.089 | 0.000 |
| 71.0 | Bg | 0.000 | 0.000 | 0.000 | 0.016 | 0.000 | -0.064 |
| 75.2 | Ag | -0.022 | 0.070 | 0.167 | 0.000 | 0.068 | 0.000 |
| 86.8 | Bg | 0.000 | 0.000 | 0.000 | -0.094 | 0.000 | 0.017 |
| 86.8 | Ag | 0.129 | -0.030 | -0.166 | 0.000 | -0.032 | 0.000 |
| 97.6 | Ag | -0.069 | -0.003 | -0.028 | 0.000 | 0.046 | 0.000 |
| 107.2 | Bg | 0.000 | 0.000 | 0.000 | -0.004 | 0.000 | 0.042 |
| 135.2 | Bg | 0.000 | 0.000 | 0.000 | -0.055 | 0.000 | 0.364 |
| 138.4 | Ag | -0.105 | 0.328 | 0.624 | 0.000 | 0.071 | 0.000 |
| 155.3 | Ag | 0.191 | 0.113 | -0.175 | 0.000 | 0.079 | 0.000 |
| 156.2 | Bg | 0.000 | 0.000 | 0.000 | -0.140 | 0.000 | 0.204 |
| 168.4 | Bg | 0.000 | 0.000 | 0.000 | 0.801 | 0.000 | -0.555 |
| 179.6 | Ag | 0.770 | 0.404 | -0.754 | 0.000 | -0.259 | 0.000 |
| 197.8 | Bg | 0.000 | 0.000 | 0.000 | -0.453 | 0.000 | 0.129 |
| 218.1 | Ag | -0.373 | -0.152 | -0.085 | 0.000 | -0.122 | 0.000 |
| 233.4 | Ag | -0.446 | 0.474 | 0.004 | 0.000 | 0.000 | 0.000 |
| 234.2 | Bg | 0.000 | 0.000 | 0.000 | 0.166 | 0.000 | 0.133 |
| 244.3 | Ag | -0.857 | 0.552 | -0.377 | 0.000 | -0.737 | 0.000 |
| 255.8 | Ag | 0.538 | -0.571 | 0.341 | 0.000 | 0.414 | 0.000 |
| 256.4 | Bg | 0.000 | 0.000 | 0.000 | 0.098 | 0.000 | -0.336 |
| 258.6 | Ag | -0.548 | -0.123 | 0.328 | 0.000 | -0.224 | 0.000 |
| 259.4 | Bg | 0.000 | 0.000 | 0.000 | -0.126 | 0.000 | -0.438 |
| 284.4 | Ag | 0.166 | -0.314 | 0.236 | 0.000 | 0.347 | 0.000 |
| 289.3 | Ag | -0.022 | -0.155 | 0.033 | 0.000 | -0.023 | 0.000 |
| 348.8 | Ag | 0.145 | -0.032 | -0.165 | 0.000 | -0.308 | 0.000 |
| 541.7 | Bg | 0.000 | 0.000 | 0.000 | 1.117 | 0.000 | 1.489 |
| 572.0 | Ag | -3.445 | -3.950 | -2.506 | 0.000 | -1.612 | 0.000 |
| 583.2 | Bg | 0.000 | 0.000 | 0.000 | 0.505 | 0.000 | 0.587 |
| 598.2 | Ag | 1.578 | 1.866 | 1.130 | 0.000 | 0.824 | 0.000 |

## The lines of a powder

A powder sees only a tensor's mean a and its anisotropy γ, summed in squares over any partners. The activity, here for each primitive cell, is 45a² + 7γ², and the depolarisation ratio is 3γ²/(45a² + 4γ²), which is 0.75 unless the mode keeps the whole symmetry. For the strongest line, at 572 cm⁻¹ (Ag), a² = 10.8897 and γ² = 9.4106 Å⁴/amu, so 45a² + 7γ² = 555.91. A line's area is the activity times (ν₀ − ν)⁴ (n + 1)/ν, where ν₀ is the laser's 18,797 cm⁻¹ and n is the mode's occupation, here 0.069 at 300 K. As the share of the light that is sent straight back, this line's is 207 × 10⁻⁹ per cm and steradian.

| cm⁻¹ | Symmetry | a² | γ² | Activity (Å⁴/amu) | Depolarisation | Area (strongest = 100) | Kinetic energy and motion |
| --- | --- | --- | --- | --- | --- | --- | --- |
| 52.7 | Bg | 0 | 0.0136 | 0.0953 | 0.75 | 0.9 | Au 68%, F 27%; shifts AuF₄ groups |
| 58.6 | Ag | 0.0018 | 0.0246 | 0.252 | 0.41 | 1.9 | Au 64%, F 22%; shifts AuF₄ groups |
| 71.0 | Bg | 0 | 0.0130 | 0.0913 | 0.75 | 0.5 | Ba 59%, F 39% |
| 75.2 | Ag | 0.0051 | 0.0406 | 0.512 | 0.31 | 2.4 | Au 74%, F 18%; shifts AuF₄ groups |
| 86.8 | Bg | 0 | 0.0271 | 0.190 | 0.75 | 0.7 | Ba 90% |
| 86.8 | Ag | 0.0005 | 0.0687 | 0.504 | 0.69 | 1.8 | Ba 90% |
| 97.6 | Ag | 0.0011 | 0.0098 | 0.119 | 0.33 | 0.3 | Ba 75%, Au 18% |
| 107.2 | Bg | 0 | 0.0054 | 0.0380 | 0.75 | 0.1 | F 63%, Ba 37%; turns AuF₄ groups |
| 135.2 | Bg | 0 | 0.406 | 2.84 | 0.75 | 4.7 | F 100% |
| 138.4 | Ag | 0.0797 | 0.418 | 6.51 | 0.24 | 10.3 | Ba 74%, F 24% |
| 155.3 | Ag | 0.0018 | 0.131 | 0.997 | 0.65 | 1.3 | Ba 97% |
| 156.2 | Bg | 0 | 0.184 | 1.29 | 0.75 | 1.6 | F 98% |
| 168.4 | Bg | 0 | 2.85 | 19.9 | 0.75 | 22.5 | F 99%; turns AuF₄ groups |
| 179.6 | Ag | 0.0196 | 2.10 | 15.6 | 0.68 | 15.7 | F 72%, Ba 27%; turns AuF₄ groups |
| 197.8 | Bg | 0 | 0.665 | 4.65 | 0.75 | 4.0 | F 95% |
| 218.1 | Ag | 0.0414 | 0.113 | 2.65 | 0.15 | 2.0 | F 94% |
| 233.4 | Ag | 0.0001 | 0.635 | 4.45 | 0.75 | 2.9 | F 97% |
| 234.2 | Bg | 0 | 0.136 | 0.950 | 0.75 | 0.6 | F 96%; bends AuF₄ groups |
| 244.3 | Ag | 0.0517 | 3.17 | 24.5 | 0.63 | 15.0 | F 94% |
| 255.8 | Ag | 0.0106 | 1.57 | 11.4 | 0.70 | 6.5 | F 95% |
| 256.4 | Bg | 0 | 0.368 | 2.58 | 0.75 | 1.5 | F 96%; bends AuF₄ groups |
| 258.6 | Ag | 0.0131 | 0.727 | 5.68 | 0.62 | 3.2 | F 98% |
| 259.4 | Bg | 0 | 0.623 | 4.36 | 0.75 | 2.4 | F 98% |
| 284.4 | Ag | 0.0009 | 0.632 | 4.46 | 0.74 | 2.2 | F 92%; bends AuF₄ groups |
| 289.3 | Ag | 0.0023 | 0.0295 | 0.311 | 0.40 | 0.1 | F 94%; bends AuF₄ groups |
| 348.8 | Ag | 0.0003 | 0.357 | 2.51 | 0.74 | 0.9 | F 99% |
| 541.7 | Bg | 0 | 10.4 | 72.8 | 0.75 | 14.1 | F 99%; stretches Au–F out of phase |
| 572.0 | Ag | 10.9 | 9.41 | 556 | 0.05 | 100.0 | F 98%; stretches Au–F |
| 583.2 | Bg | 0 | 1.80 | 12.6 | 0.75 | 2.2 | F 83%, Au 16%; stretches Au–F out of phase |
| 598.2 | Ag | 2.33 | 2.45 | 122 | 0.06 | 20.7 | F 85%; stretches Au–F out of phase |

The Raman tensors are static ones, which hold for a laser well below the crystal's electronic transitions. On its k-mesh, r²SCAN+rVV10 gives a gap of 2.29 eV and a smallest direct gap of 2.58 eV. The r²SCAN run for the field gives a gap of 2.28 eV on its own mesh. HSE06 gives 3.92 eV, on the mesh of its run in a field. The laser's 2.33 eV lies within the range of these gaps, so the light may be absorbed, and the scattering may be resonant or nearly so.

These gaps are only a guide to where absorption starts, since semilocal functionals tend to make gaps too small, a k-mesh can miss the band edges, and excitons are left out. The modes' frequencies and symmetries don't depend on the laser, but the strengths are those of scattering far from resonance, and a spectrum measured with this laser may have different ones.

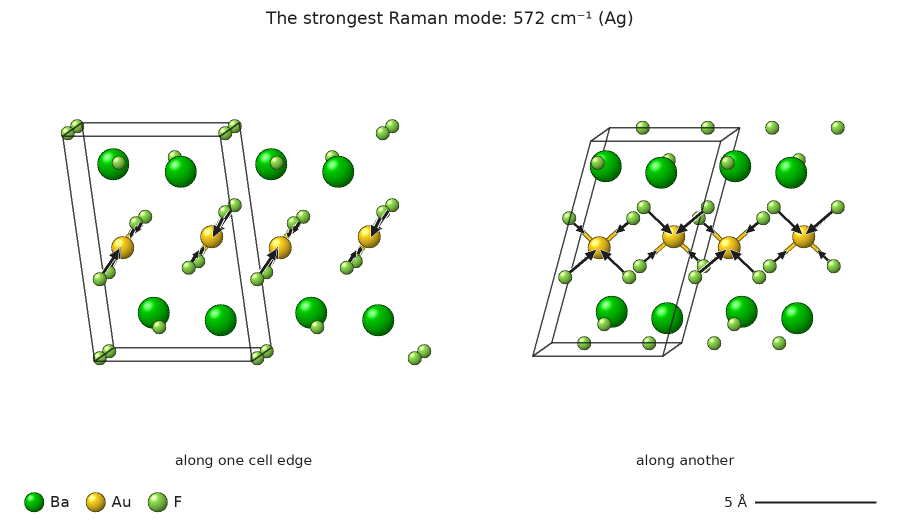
The strongest Raman mode of polymorph S1 of Ba2AuF7, at 572 cm⁻¹ (Ag). Its kinetic energy and motion: F 98%; stretches Au–F. The arrows give the atoms' displacements, much enlarged and seen along two edges of the cell. Those under 15% of the largest are left out.

With each line a Lorentzian of 6 cm⁻¹, an assumed width, the spectrum's peaks are as follows, in % of the tallest.

| cm⁻¹ | Height |
| --- | --- |
| 58 | 2.3 |
| 75 | 2.9 |
| 87 | 2.8 |
| 97 | 0.8 |
| 107 | 0.5 |
| 138 | 12.9 |
| 156 | 4.8 |
| 168 | 23.8 |
| 180 | 17.5 |
| 198 | 4.9 |
| 218 | 2.6 |
| 234 | 5.0 |
| 244 | 16.1 |
| 256 | 12.0 |
| 284 | 2.5 |
| 349 | 1.0 |
| 542 | 15.0 |
| 572 | 100.0 |
| 598 | 22.0 |

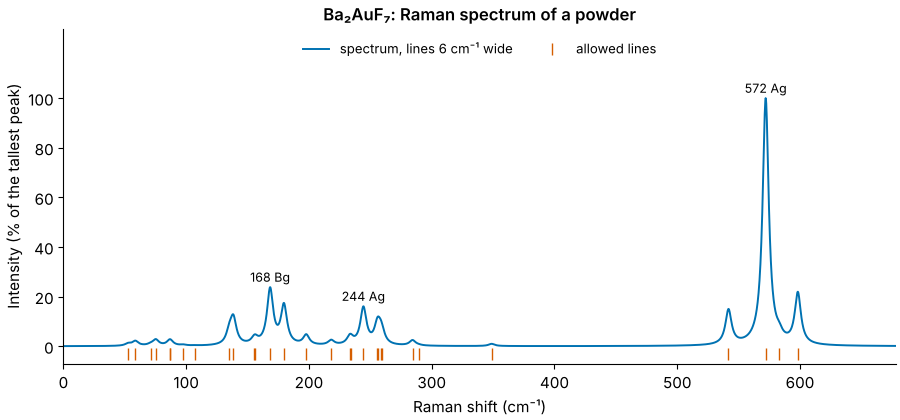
The Stokes Raman spectrum of a powder of polymorph S1 of Ba2AuF7, for a laser at 532 nm and 300 K, with resonance left out, with an assumed width of 6 cm⁻¹. The ticks mark every real line that symmetry allows.

## Error bars

The program's bound of 0.068 Å² is 1% of the largest slope, 6.06 Å². An area goes as a slope's square, so the strongest lines' areas are within about 3%, and weak lines' less well.

The error bars are numerical, and rounded up. They leave out the functional's own error, which is usually the larger, and all effects of temperature.

```
Our DFT code, r²SCAN, the Raman tensors by third-order perturbation theory: 20 atoms (C2/m at rest), 5×4×3 k-points, 500 eV, 40.8 min on 16 CPU threads (Intel(R) Xeon(R) Processor @ 2.30GHz)
```

## Limits

The polarisability is the static one. Widths are assumed, and overtones and longitudinal lines are left out.
